# The orderings of GdTc4Pt12 on framework F2

GdTc4Pt12 is treated as an alloy, with no charges. This lists ways in which its elements can be arranged on one framework, each relaxed, atoms and cell together. These energies come from a learned interatomic potential, not from DFT, and are for static structures at zero pressure.

Framework F2 was taken from state S11. In its cell of 34 atoms, Tc and Pt share sites, which gives 10518300 arrangements. With the shared sites taken as alike it has space group P2/m, and 4 symmetry operations map the cell on itself. 1589 distinct ones were relaxed. A lattice cluster expansion proposed most of them, by importance sampling, but every energy is the potential's own.

The mean cell, in Å and degrees: a 3.923, b 10.125, c 13.974, α 109.4, β 90.0, γ 90.0
Its other atoms, in fractional coordinates:
Gd 0.500 0.971 0.852
Gd 0.500 0.029 0.148
The shared sites:
1 0.000 0.416 0.060
2 0.500 0.552 0.788
3 0.500 0.727 0.669
4 0.000 0.353 0.761
5 0.000 0.001 0.000
6 0.000 0.808 0.117
7 0.000 0.192 0.883
8 0.500 0.153 0.731
9 0.500 0.614 0.091
10 0.500 0.780 0.969
11 0.000 0.750 0.819
12 0.500 0.222 0.031
13 0.000 0.940 0.697
14 0.000 0.585 0.939
15 0.500 0.387 0.909
16 0.500 0.910 0.556
17 0.000 0.059 0.304
18 0.000 0.249 0.180
19 0.500 0.847 0.269
20 0.000 0.528 0.644
21 0.500 0.324 0.615
22 0.500 0.677 0.386
23 0.000 0.649 0.240
24 0.000 0.118 0.587
25 0.000 0.473 0.356
26 0.000 0.295 0.471
27 0.500 0.271 0.329
28 0.000 0.705 0.529
29 0.500 0.448 0.211
30 0.500 0.086 0.443
31 0.000 0.880 0.413
32 0.500 0.500 0.500

Each line gives the elements on the shared sites in that order, the space group before relaxing if it isn't P1, the number of arrangements that symmetry makes the same as this one, the relaxed volume in Å³/atom, and the energy in meV per atom above the lowest state of GdTc4Pt12 that the search found. These are the 100 lowest of the 1589, in no order.

Pt Tc Pt Tc Pt Pt Pt Pt Pt Pt Pt Pt Pt Pt Pt Pt Pt Pt Pt Pt Tc Tc Tc Tc Pt Tc Pt Pt Tc Pt Pt Pt, Pm, ×2, 15.35, +7.0
Tc Pt Pt Pt Pt Pt Pt Pt Tc Pt Pt Pt Pt Tc Pt Pt Pt Pt Pt Pt Tc Pt Pt Pt Pt Tc Pt Tc Pt Tc Pt Tc, Pm, ×2, 15.35, +5.2
Pt Pt Pt Tc Pt Pt Pt Pt Pt Pt Pt Pt Pt Tc Tc Pt Pt Pt Pt Pt Pt Tc Tc Pt Tc Pt Pt Pt Pt Pt Tc Tc, Pm, ×2, 15.35, +6.5
Tc Pt Pt Pt Pt Pt Pt Pt Pt Pt Pt Pt Pt Pt Pt Tc Pt Pt Pt Tc Tc Pt Tc Tc Pt Tc Pt Pt Tc Pt Pt Pt, Pm, ×2, 15.35, +7.6
Pt Pt Pt Pt Pt Pt Pt Pt Tc Pt Pt Pt Pt Tc Tc Tc Pt Pt Pt Pt Pt Pt Pt Pt Pt Tc Pt Tc Pt Pt Tc Tc, Pm, ×2, 15.36, +4.2
Tc Pt Pt Tc Pt Pt Pt Pt Tc Pt Pt Pt Pt Pt Pt Tc Pt Pt Pt Pt Tc Pt Tc Tc Pt Pt Pt Tc Pt Pt Pt Pt, Pm, ×2, 15.36, +4.0
Pt Tc Pt Tc Pt Pt Pt Pt Pt Pt Pt Pt Pt Pt Tc Pt Pt Pt Pt Pt Pt Tc Tc Tc Tc Pt Pt Pt Tc Pt Pt Pt, Pm, ×2, 15.35, +7.3
Tc Pt Pt Pt Pt Pt Pt Pt Pt Pt Pt Pt Pt Tc Tc Pt Pt Pt Pt Pt Pt Pt Pt Pt Tc Tc Pt Pt Pt Tc Tc Tc, Pm, ×2, 15.36, +2.5
Pt Tc Pt Tc Pt Pt Pt Pt Pt Pt Pt Pt Pt Pt Pt Tc Pt Pt Pt Tc Pt Tc Tc Pt Tc Pt Pt Pt Pt Pt Tc Pt, Pm, ×2, 15.36, +7.9
Tc Pt Pt Pt Pt Pt Pt Pt Pt Pt Pt Pt Pt Tc Tc Pt Pt Pt Pt Pt Pt Pt Pt Tc Tc Tc Pt Pt Pt Tc Pt Tc, Pm, ×2, 15.35, +4.5
Pt Pt Pt Tc Pt Pt Pt Pt Pt Pt Pt Pt Pt Tc Tc Pt Pt Pt Pt Pt Pt Pt Pt Pt Tc Pt Pt Tc Pt Tc Tc Tc, Pm, ×2, 15.35, +5.8
Pt Tc Pt Pt Pt Pt Pt Pt Pt Pt Pt Pt Pt Pt Pt Pt Pt Pt Pt Tc Tc Pt Tc Tc Tc Pt Pt Pt Tc Tc Pt Pt, Pm, ×2, 15.35, +4.7
Tc Pt Pt Pt Pt Pt Pt Pt Pt Pt Pt Pt Pt Tc Tc Pt Pt Pt Pt Tc Pt Pt Pt Pt Pt Tc Pt Tc Pt Tc Pt Tc, Pm, ×2, 15.36, +5.7
Tc Pt Pt Pt Pt Pt Pt Pt Tc Pt Pt Pt Pt Tc Pt Tc Pt Pt Pt Pt Pt Pt Pt Tc Pt Tc Pt Pt Pt Pt Tc Tc, Pm, ×2, 15.35, +5.1
Pt Pt Pt Tc Pt Pt Pt Pt Tc Pt Pt Pt Pt Pt Pt Pt Pt Pt Pt Tc Tc Pt Tc Tc Pt Pt Pt Pt Tc Pt Tc Pt, Pm, ×2, 15.34, +7.2
Pt Pt Pt Pt Pt Pt Pt Pt Tc Pt Pt Pt Pt Tc Tc Pt Pt Pt Pt Pt Pt Tc Tc Pt Tc Tc Pt Pt Pt Tc Pt Pt, Pm, ×2, 15.36, +7.0
Pt Tc Pt Pt Pt Pt Pt Pt Pt Pt Pt Pt Pt Tc Tc Pt Pt Pt Pt Pt Pt Tc Pt Pt Tc Tc Pt Pt Pt Pt Tc Tc, Pm, ×2, 15.35, +6.8
Tc Pt Pt Pt Pt Pt Pt Pt Tc Pt Pt Pt Pt Pt Pt Tc Pt Pt Pt Tc Tc Pt Tc Tc Pt Pt Pt Pt Tc Pt Pt Pt, Pm, ×2, 15.36, +7.4
Tc Pt Pt Tc Pt Pt Pt Pt Pt Pt Pt Pt Pt Tc Tc Pt Pt Pt Pt Pt Pt Tc Pt Pt Pt Tc Pt Tc Pt Tc Pt Pt, Pm, ×2, 15.37, +7.7
Pt Pt Pt Tc Pt Pt Pt Pt Pt Pt Pt Pt Pt Pt Tc Pt Pt Pt Pt Tc Tc Pt Tc Pt Tc Tc Pt Pt Tc Pt Pt Pt, Pm, ×2, 15.36, +5.2
Tc Pt Pt Pt Pt Pt Pt Pt Pt Pt Pt Pt Pt Tc Tc Pt Pt Pt Pt Pt Pt Pt Pt Pt Tc Tc Pt Tc Pt Tc Pt Tc, Pm, ×2, 15.35, +3.8
Tc Tc Pt Pt Pt Pt Pt Pt Tc Pt Pt Pt Pt Pt Pt Tc Pt Pt Pt Tc Pt Pt Tc Pt Pt Pt Pt Tc Pt Pt Tc Pt, Pm, ×2, 15.36, +7.4
Tc Pt Pt Pt Pt Pt Pt Pt Tc Pt Pt Pt Pt Pt Pt Tc Pt Pt Pt Tc Tc Pt Tc Tc Pt Tc Pt Pt Pt Pt Pt Pt, Pm, ×2, 15.35, +3.1
Pt Pt Pt Tc Pt Pt Pt Pt Tc Pt Pt Pt Pt Pt Pt Pt Pt Pt Pt Tc Tc Pt Tc Tc Pt Pt Pt Pt Tc Tc Pt Pt, Pm, ×2, 15.35, +6.7
Tc Pt Pt Pt Pt Pt Pt Pt Pt Pt Pt Pt Pt Tc Tc Pt Pt Pt Pt Pt Pt Tc Pt Pt Pt Tc Pt Tc Pt Tc Pt Tc, Pm, ×2, 15.36, +1.9
Pt Tc Pt Pt Pt Pt Pt Pt Pt Pt Pt Pt Pt Tc Tc Pt Pt Pt Pt Pt Pt Tc Pt Pt Tc Pt Pt Pt Tc Tc Tc Pt, Pm, ×2, 15.36, +5.5
Pt Pt Pt Pt Pt Pt Pt Pt Tc Pt Pt Pt Pt Tc Tc Pt Pt Pt Pt Pt Pt Pt Pt Pt Tc Tc Pt Tc Pt Tc Pt Tc, Pm, ×2, 15.35, +5.9
Tc Pt Pt Pt Pt Pt Pt Pt Pt Pt Pt Pt Pt Tc Tc Tc Pt Pt Pt Pt Pt Pt Pt Tc Pt Tc Pt Pt Pt Pt Tc Tc, Pm, ×2, 15.36, +6.7
Tc Pt Pt Pt Pt Pt Pt Pt Tc Pt Pt Pt Pt Pt Pt Tc Pt Pt Pt Tc Pt Pt Tc Pt Pt Pt Pt Tc Pt Pt Tc Tc, Pm, ×2, 15.35, +6.9
Tc Pt Pt Pt Pt Pt Pt Pt Tc Pt Pt Pt Pt Pt Tc Pt Pt Pt Pt Tc Pt Pt Pt Pt Pt Tc Pt Pt Pt Tc Tc Tc, Pm, ×2, 15.35, +8.0
Tc Tc Pt Tc Pt Pt Pt Pt Pt Pt Pt Pt Pt Pt Pt Tc Pt Pt Pt Tc Pt Pt Tc Pt Pt Pt Pt Pt Tc Pt Tc Pt, Pm, ×2, 15.35, +7.7
Tc Pt Pt Pt Pt Pt Pt Pt Tc Pt Pt Pt Pt Tc Pt Tc Pt Pt Pt Pt Tc Pt Pt Tc Pt Pt Pt Tc Pt Pt Tc Pt, Pm, ×2, 15.35, +7.1
Pt Pt Pt Pt Pt Pt Pt Pt Pt Pt Pt Pt Pt Tc Tc Pt Pt Pt Pt Pt Tc Tc Pt Pt Pt Tc Pt Tc Pt Tc Pt Tc, Pm, ×2, 15.36, +7.5
Pt Tc Pt Tc Pt Pt Pt Pt Pt Pt Pt Pt Pt Pt Pt Pt Pt Pt Pt Pt Pt Tc Tc Tc Tc Pt Pt Pt Pt Tc Tc Pt, Pm, ×2, 15.34, +7.6
Pt Pt Pt Tc Pt Pt Pt Pt Pt Pt Pt Pt Pt Tc Tc Tc Pt Pt Pt Pt Pt Tc Pt Pt Pt Tc Pt Tc Pt Tc Pt Pt, Pm, ×2, 15.36, +7.4
Pt Tc Pt Tc Pt Pt Pt Pt Pt Pt Pt Pt Pt Pt Tc Pt Pt Pt Pt Pt Tc Tc Pt Tc Tc Pt Pt Pt Tc Pt Pt Pt, Pm, ×2, 15.35, +7.9
Tc Pt Pt Pt Pt Pt Pt Pt Tc Pt Pt Pt Pt Pt Pt Tc Pt Pt Pt Tc Tc Pt Pt Tc Pt Tc Pt Pt Tc Pt Pt Pt, Pm, ×2, 15.35, +4.6
Pt Tc Pt Pt Pt Pt Pt Pt Pt Pt Pt Pt Pt Tc Tc Tc Pt Pt Pt Pt Pt Tc Pt Pt Pt Tc Pt Pt Pt Pt Tc Tc, Pm, ×2, 15.35, +3.9
Tc Pt Pt Pt Pt Pt Pt Pt Pt Pt Pt Pt Pt Tc Tc Pt Pt Pt Pt Pt Tc Pt Pt Pt Pt Tc Pt Tc Pt Tc Pt Tc, Pm, ×2, 15.35, +3.8
Tc Pt Pt Pt Pt Pt Pt Pt Tc Pt Pt Pt Pt Pt Tc Tc Pt Pt Pt Tc Pt Pt Pt Tc Pt Pt Pt Pt Pt Pt Tc Tc, Pm, ×2, 15.35, +7.1
Tc Pt Pt Pt Pt Pt Pt Pt Tc Pt Pt Pt Pt Pt Tc Pt Pt Pt Pt Tc Pt Pt Pt Pt Pt Tc Pt Tc Pt Tc Pt Tc, Pm, ×2, 15.35, +5.1
Pt Tc Pt Tc Pt Pt Pt Pt Pt Pt Pt Pt Pt Pt Pt Tc Pt Pt Pt Tc Pt Pt Tc Pt Tc Pt Pt Pt Tc Tc Pt Pt, P2/m, ×1, 15.34, +2.5
Pt Tc Pt Pt Pt Pt Pt Pt Pt Pt Pt Pt Pt Tc Tc Pt Pt Pt Pt Pt Pt Tc Pt Pt Tc Tc Pt Tc Pt Tc Pt Pt, Pm, ×2, 15.36, +3.9
Pt Tc Pt Tc Pt Pt Pt Pt Pt Pt Pt Pt Pt Pt Pt Tc Pt Pt Pt Tc Pt Tc Tc Pt Pt Pt Pt Pt Tc Tc Pt Pt, Pm, ×2, 15.34, +6.7
Tc Pt Pt Tc Pt Pt Pt Pt Tc Pt Pt Pt Pt Pt Tc Pt Pt Pt Pt Tc Tc Pt Pt Pt Pt Tc Pt Pt Tc Pt Pt Pt, Pm, ×2, 15.35, +7.8
Tc Pt Pt Pt Pt Pt Pt Pt Tc Pt Pt Pt Pt Pt Tc Pt Pt Pt Pt Pt Tc Pt Pt Tc Pt Pt Pt Tc Pt Tc Pt Tc, Pm, ×2, 15.35, +4.4
Tc Pt Pt Pt Pt Pt Pt Pt Tc Pt Pt Pt Pt Pt Pt Tc Pt Pt Pt Pt Tc Pt Pt Tc Pt Tc Pt Tc Tc Pt Pt Pt, Pm, ×2, 15.36, +4.9
Tc Pt Pt Pt Pt Pt Pt Pt Pt Pt Pt Pt Pt Tc Tc Pt Pt Pt Pt Pt Pt Tc Pt Pt Tc Tc Pt Tc Pt Tc Pt Pt, Pm, ×2, 15.36, +3.9
Pt Tc Pt Pt Pt Pt Pt Pt Pt Pt Pt Pt Pt Tc Tc Pt Pt Pt Pt Pt Pt Tc Pt Pt Tc Pt Pt Pt Pt Tc Tc Tc, Pm, ×2, 15.36, +3.1
Tc Pt Pt Pt Pt Pt Pt Pt Tc Pt Pt Pt Pt Pt Pt Tc Pt Pt Pt Tc Pt Pt Pt Tc Pt Tc Pt Pt Tc Pt Pt Tc, Pm, ×2, 15.36, +5.9
Tc Pt Pt Pt Pt Pt Pt Pt Pt Pt Pt Pt Pt Tc Tc Pt Pt Pt Pt Pt Pt Tc Pt Tc Pt Pt Pt Tc Pt Tc Pt Tc, Pm, ×2, 15.35, +5.4
Pt Pt Pt Tc Pt Pt Pt Pt Tc Pt Pt Pt Pt Pt Pt Tc Pt Pt Pt Tc Tc Pt Tc Pt Pt Pt Pt Tc Tc Pt Pt Pt, Pm, ×2, 15.35, +3.6
Tc Pt Pt Pt Pt Pt Pt Pt Tc Pt Pt Pt Pt Pt Tc Tc Pt Pt Pt Tc Tc Pt Pt Tc Pt Pt Pt Pt Pt Tc Pt Pt, Pm, ×2, 15.35, +5.7
Tc Pt Pt Pt Pt Pt Pt Pt Pt Pt Pt Pt Pt Tc Tc Pt Pt Pt Pt Tc Pt Pt Pt Tc Pt Pt Pt Tc Pt Tc Pt Tc, Pm, ×2, 15.36, +7.9
Pt Tc Pt Pt Pt Pt Pt Pt Pt Pt Pt Pt Pt Tc Tc Pt Pt Pt Pt Pt Pt Pt Pt Tc Tc Pt Pt Pt Tc Tc Tc Pt, Pm, ×2, 15.36, +6.7
Pt Pt Pt Pt Pt Pt Pt Pt Pt Pt Pt Pt Pt Tc Tc Pt Pt Pt Pt Pt Pt Tc Pt Tc Tc Pt Pt Pt Pt Tc Tc Tc, Pm, ×2, 15.35, +5.7
Pt Pt Pt Tc Pt Pt Pt Pt Tc Pt Pt Pt Pt Pt Pt Pt Pt Pt Pt Tc Tc Pt Tc Tc Pt Tc Pt Pt Tc Pt Pt Pt, Pm, ×2, 15.35, +6.1
Pt Tc Pt Pt Pt Pt Pt Pt Pt Pt Pt Pt Pt Tc Tc Pt Pt Pt Pt Pt Pt Tc Pt Tc Tc Pt Pt Pt Pt Pt Tc Tc, Pm, ×2, 15.34, +7.2
Tc Pt Pt Pt Pt Pt Pt Pt Pt Pt Pt Pt Pt Tc Tc Tc Pt Pt Pt Pt Pt Tc Pt Pt Pt Tc Pt Pt Pt Pt Tc Tc, Pm, ×2, 15.35, +5.8
Pt Tc Pt Tc Pt Pt Pt Pt Pt Pt Pt Pt Pt Pt Pt Pt Pt Pt Pt Pt Tc Pt Tc Tc Tc Pt Pt Pt Tc Tc Pt Pt, Pm, ×2, 15.35, +7.9
Tc Pt Pt Pt Pt Pt Pt Pt Pt Pt Pt Pt Pt Tc Tc Pt Pt Pt Pt Pt Tc Tc Pt Pt Pt Tc Pt Tc Pt Pt Pt Tc, Pm, ×2, 15.35, +4.7
Pt Tc Pt Tc Pt Pt Pt Pt Tc Pt Pt Pt Pt Tc Pt Pt Pt Pt Pt Tc Pt Tc Tc Pt Pt Pt Pt Pt Tc Pt Pt Pt, Pm, ×2, 15.35, +6.1
Pt Pt Pt Tc Pt Pt Pt Pt Pt Pt Pt Pt Pt Tc Tc Pt Pt Pt Pt Pt Pt Tc Pt Pt Pt Tc Pt Tc Pt Tc Pt Tc, Pm, ×2, 15.36, +4.6
Pt Pt Pt Tc Pt Pt Pt Pt Tc Pt Pt Pt Pt Pt Pt Tc Pt Pt Pt Tc Tc Pt Tc Tc Pt Pt Pt Pt Tc Pt Pt Pt, Pm, ×2, 15.35, +5.3
Tc Pt Pt Pt Pt Pt Pt Pt Tc Pt Pt Pt Pt Pt Pt Tc Pt Pt Pt Tc Tc Pt Pt Pt Pt Pt Pt Pt Tc Pt Tc Tc, Pm, ×2, 15.35, +5.1
Tc Pt Pt Pt Pt Pt Pt Pt Tc Pt Pt Pt Pt Tc Pt Pt Pt Pt Pt Pt Tc Tc Pt Pt Pt Tc Pt Tc Pt Tc Pt Pt, Pm, ×2, 15.36, +6.2
Pt Tc Pt Tc Pt Pt Pt Pt Pt Pt Pt Pt Pt Pt Pt Tc Pt Pt Pt Pt Pt Pt Tc Tc Tc Pt Pt Pt Tc Tc Pt Pt, Pm, ×2, 15.35, +4.4
Tc Pt Pt Pt Pt Pt Pt Pt Tc Pt Pt Pt Pt Tc Pt Tc Pt Pt Pt Pt Pt Pt Pt Tc Pt Pt Pt Tc Pt Pt Tc Tc, Pm, ×2, 15.35, +5.8
Pt Tc Pt Pt Pt Pt Pt Pt Pt Pt Pt Pt Pt Tc Tc Pt Pt Pt Pt Pt Pt Tc Pt Pt Pt Tc Pt Tc Pt Tc Pt Tc, Pm, ×2, 15.36, +6.0
Tc Pt Pt Pt Pt Pt Pt Pt Tc Pt Pt Pt Pt Pt Pt Tc Pt Pt Pt Tc Tc Pt Pt Tc Pt Pt Pt Pt Tc Tc Pt Pt, Pm, ×2, 15.35, +4.0
Tc Tc Pt Pt Pt Pt Pt Pt Tc Pt Pt Pt Pt Pt Pt Tc Pt Pt Pt Tc Tc Pt Pt Pt Pt Pt Pt Pt Tc Pt Tc Pt, Pm, ×2, 15.35, +4.3
Pt Pt Pt Pt Pt Pt Pt Pt Tc Pt Pt Pt Pt Tc Tc Tc Pt Pt Pt Pt Pt Tc Pt Pt Pt Tc Pt Tc Pt Pt Pt Tc, Pm, ×2, 15.35, +4.0
Pt Tc Pt Tc Pt Pt Pt Pt Pt Pt Pt Pt Pt Pt Tc Pt Pt Pt Pt Pt Pt Tc Pt Pt Tc Pt Pt Tc Tc Pt Tc Pt, Pm, ×2, 15.36, +7.6
Pt Tc Pt Tc Pt Pt Pt Pt Pt Pt Pt Pt Pt Tc Pt Pt Pt Pt Pt Pt Pt Tc Pt Pt Tc Pt Pt Pt Tc Tc Tc Pt, Pm, ×2, 15.35, +6.1
Tc Pt Pt Tc Pt Pt Pt Pt Tc Pt Pt Pt Pt Pt Pt Pt Pt Pt Pt Tc Tc Pt Tc Tc Pt Pt Pt Pt Tc Pt Pt Pt, Pm, ×2, 15.36, +6.5
Tc Pt Pt Pt Pt Pt Pt Pt Pt Pt Pt Pt Pt Tc Tc Tc Pt Pt Pt Pt Pt Tc Pt Pt Pt Tc Pt Tc Pt Tc Pt Pt, Pm, ×2, 15.36, +6.2
Tc Pt Pt Pt Pt Pt Pt Pt Tc Pt Pt Pt Pt Pt Pt Tc Pt Pt Pt Pt Pt Pt Pt Tc Pt Pt Pt Tc Tc Pt Tc Tc, Pm, ×2, 15.35, +7.1
Tc Pt Pt Pt Pt Pt Pt Pt Tc Pt Pt Pt Pt Pt Tc Tc Pt Pt Pt Tc Pt Pt Pt Pt Pt Tc Pt Pt Pt Pt Tc Tc, Pm, ×2, 15.35, +7.0
Pt Pt Pt Pt Pt Pt Pt Pt Pt Pt Pt Pt Pt Tc Tc Pt Pt Pt Pt Pt Pt Tc Pt Tc Pt Tc Pt Tc Pt Tc Pt Tc, Pm, ×2, 15.36, +6.5
Pt Tc Pt Pt Pt Pt Pt Pt Pt Pt Pt Pt Pt Tc Tc Tc Pt Pt Pt Pt Pt Tc Pt Pt Tc Tc Pt Pt Pt Pt Tc Pt, Pm, ×2, 15.35, +6.7
Pt Tc Pt Pt Pt Pt Pt Pt Tc Pt Pt Pt Pt Pt Pt Tc Pt Pt Pt Tc Tc Pt Tc Pt Pt Pt Pt Pt Tc Pt Tc Pt, Pm, ×2, 15.36, +3.5
Tc Pt Pt Pt Pt Pt Pt Pt Tc Pt Pt Pt Pt Tc Pt Tc Pt Pt Pt Tc Tc Pt Pt Tc Pt Pt Pt Pt Pt Pt Pt Tc, Pm, ×2, 15.36, +4.2
Tc Pt Pt Pt Pt Pt Pt Pt Tc Pt Pt Pt Pt Tc Pt Tc Pt Pt Pt Tc Pt Pt Pt Tc Pt Tc Pt Pt Pt Pt Pt Tc, Pm, ×2, 15.36, +5.8
Pt Pt Pt Tc Pt Pt Pt Pt Pt Pt Pt Pt Pt Tc Tc Pt Pt Pt Pt Pt Pt Tc Pt Pt Tc Pt Pt Pt Pt Tc Tc Tc, Pm, ×2, 15.36, +2.8
Pt Tc Pt Tc Pt Pt Pt Pt Pt Pt Pt Pt Pt Pt Pt Pt Pt Pt Pt Tc Pt Pt Tc Tc Tc Pt Pt Pt Tc Tc Pt Pt, Pm, ×2, 15.36, +3.8
Tc Pt Pt Pt Pt Pt Pt Pt Pt Pt Pt Pt Pt Tc Tc Pt Pt Pt Pt Pt Pt Pt Pt Tc Pt Tc Pt Tc Pt Tc Pt Tc, Pm, ×2, 15.36, +6.0
Tc Tc Pt Pt Pt Pt Pt Pt Tc Pt Pt Pt Pt Pt Pt Pt Pt Pt Pt Tc Tc Pt Pt Tc Pt Tc Pt Pt Tc Pt Pt Pt, Pm, ×2, 15.35, +7.5
Tc Pt Pt Pt Pt Pt Pt Pt Tc Pt Pt Pt Pt Pt Pt Tc Pt Pt Pt Tc Tc Pt Tc Pt Pt Pt Pt Pt Pt Pt Tc Tc, Pm, ×2, 15.35, +5.3
Pt Pt Pt Tc Pt Pt Pt Pt Pt Pt Pt Pt Pt Pt Tc Pt Pt Pt Pt Pt Tc Tc Tc Tc Pt Tc Pt Pt Tc Pt Pt Pt, Pm, ×2, 15.35, +7.0
Tc Tc Pt Pt Pt Pt Pt Pt Tc Pt Pt Pt Pt Pt Pt Tc Pt Pt Pt Tc Pt Tc Tc Pt Pt Pt Pt Tc Pt Pt Pt Pt, Pm, ×2, 15.36, +6.0
Pt Tc Pt Pt Pt Pt Pt Pt Pt Pt Pt Pt Pt Tc Tc Pt Pt Pt Pt Pt Pt Tc Pt Tc Tc Pt Pt Pt Pt Tc Tc Pt, Pm, ×2, 15.35, +3.6
Pt Pt Pt Pt Pt Pt Pt Pt Tc Pt Pt Pt Pt Tc Tc Tc Pt Pt Pt Tc Pt Pt Pt Pt Pt Tc Pt Pt Pt Pt Tc Tc, Pm, ×2, 15.35, +5.4
Pt Pt Pt Tc Pt Pt Pt Pt Pt Pt Pt Pt Pt Pt Tc Pt Pt Pt Pt Pt Tc Pt Tc Pt Tc Tc Pt Pt Tc Tc Pt Pt, Pm, ×2, 15.36, +5.5
Pt Pt Pt Pt Pt Pt Pt Pt Pt Pt Pt Pt Pt Tc Tc Pt Pt Pt Pt Pt Pt Pt Pt Tc Tc Tc Pt Pt Pt Tc Tc Tc, Pm, ×2, 15.35, +6.1
Pt Tc Pt Tc Pt Pt Pt Pt Pt Pt Pt Pt Pt Pt Tc Pt Pt Pt Pt Pt Pt Tc Pt Pt Tc Pt Pt Pt Tc Tc Tc Pt, Pm, ×2, 15.36, +4.9
Tc Pt Pt Pt Pt Pt Pt Pt Tc Pt Pt Pt Pt Pt Pt Tc Pt Pt Pt Tc Tc Pt Pt Pt Pt Pt Pt Tc Tc Pt Tc Pt, Pm, ×2, 15.35, +1.5
Tc Pt Pt Pt Pt Pt Pt Pt Tc Pt Pt Pt Pt Pt Pt Tc Pt Pt Pt Tc Tc Pt Pt Tc Pt Pt Pt Tc Tc Pt Pt Pt, Pm, ×2, 15.34, +7.2
Tc Pt Pt Pt Pt Pt Pt Pt Tc Pt Pt Pt Pt Tc Tc Tc Pt Pt Pt Pt Pt Pt Pt Pt Pt Tc Pt Tc Pt Pt Pt Tc, Pm, ×2, 15.37, +6.6
Pt Pt Pt Pt Pt Pt Pt Pt Tc Pt Pt Pt Pt Tc Tc Pt Pt Pt Pt Pt Pt Pt Pt Pt Tc Pt Pt Tc Pt Tc Tc Tc, Pm, ×2, 15.35, +5.2
Pt Tc Pt Pt Pt Pt Pt Pt Pt Pt Pt Pt Pt Tc Tc Pt Pt Pt Pt Pt Pt Tc Pt Pt Tc Tc Pt Pt Tc Tc Pt Pt, Pm, ×2, 15.36, +6.6

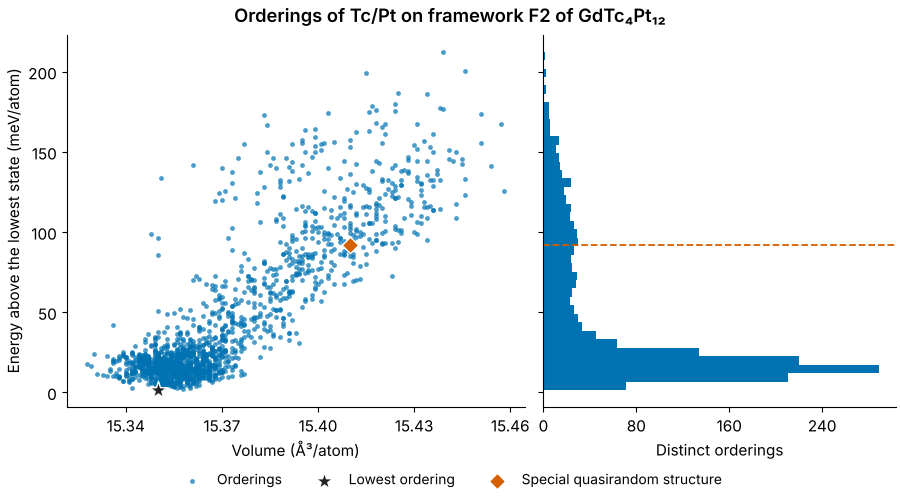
A sample of 1,589 orderings of Tc/Pt in the 34-atom cell of framework F2, weighted towards low energies, lies from +1.5 to +212.6 meV/atom once relaxed. The special quasirandom structure lies at +92.2.
